# Local structure and the atoms' vibrations: Mg2SbP3O12, polymorph F1

The nominal charges in Mg2SbP3O12 are Mg +2, Sb +5, P +5 and O -2.

The phonons here are calculated in the learned interatomic potential that was used for the structure search.

Total scattering and X-ray absorption fine structure see distances between atoms, blurred by vibration. Neighbours tend to move together, so the blur is less than their separate motions would give. For two atoms joined by the unit vector d, the mean square relative displacement is σ² = d·U₁·d + d·U₂·d − 2⟨(d·u₁)(d·u₂)⟩, where U is an atom's own mean square displacement and the last term is summed over all the phonons with their phases.

Polymorph F1's values are those of ordering F2-1 (P-1, 36 atoms) alone. It stands for 100% of the weight at 300 K, which is its own and that of any other orderings that weren't calculated and are assigned to it. It is periodic, so disorder among the sites isn't included.

## Polymorph F1

The phonons are the learned potential's, from a supercell of 3456 atoms and a mesh of 8×8×8 wave vectors. Distances are those of its static structure, with no thermal expansion.

### Near contacts

Each row is a set of contacts that symmetry makes equal, in the first shell of its two elements. Two elements are listed if their shortest distance is within 1.25 times the larger of their nearest-neighbour distances. A shell ends at the widest gap in their distances that begins within 1.35 times the shortest. σ² is in Å². The last column is the share of the two atoms' separate motion at 300 K that their moving together removes.

| Pair | Length (Å) | In the primitive cell | σ² at 20 K | σ² at 100 K | σ² at 200 K | σ² at 300 K | σ² at 450 K | σ² at 600 K | Correlation |
| --- | --- | --- | --- | --- | --- | --- | --- | --- | --- |
| Mg–O | 1.924 | 2 | 0.0029 | 0.0030 | 0.0032 | 0.0037 | 0.0047 | 0.0057 | 66% |
| Mg–O | 1.961 | 2 | 0.0032 | 0.0032 | 0.0036 | 0.0042 | 0.0054 | 0.0068 | 60% |
| Mg–O | 1.977 | 2 | 0.0034 | 0.0035 | 0.0039 | 0.0045 | 0.0059 | 0.0073 | 61% |
| Mg–O | 1.982 | 2 | 0.0034 | 0.0034 | 0.0038 | 0.0045 | 0.0058 | 0.0073 | 58% |
| Mg–O | 2.077 | 2 | 0.0045 | 0.0047 | 0.0056 | 0.0071 | 0.0096 | 0.0123 | 48% |
| Mg–O | 2.089 | 2 | 0.0046 | 0.0048 | 0.0059 | 0.0075 | 0.0102 | 0.0131 | 45% |
| Mg–O | 2.094 | 2 | 0.0043 | 0.0045 | 0.0054 | 0.0067 | 0.0090 | 0.0116 | 43% |
| Mg–O | 2.101 | 2 | 0.0044 | 0.0046 | 0.0055 | 0.0068 | 0.0093 | 0.0118 | 42% |
| Mg–O | 2.217 | 2 | 0.0058 | 0.0064 | 0.0086 | 0.0114 | 0.0160 | 0.0209 | 24% |
| Mg–O | 2.223 | 2 | 0.0058 | 0.0064 | 0.0086 | 0.0115 | 0.0162 | 0.0211 | 24% |
| Mg–O | 2.343 | 2 | 0.0062 | 0.0070 | 0.0098 | 0.0132 | 0.0187 | 0.0244 | 7% |
| Mg–O | 2.376 | 2 | 0.0065 | 0.0076 | 0.0108 | 0.0147 | 0.0210 | 0.0274 | 1% |
| P–O | 1.479 | 2 | 0.0013 | 0.0013 | 0.0013 | 0.0013 | 0.0014 | 0.0015 | 84% |
| P–O | 1.479 | 2 | 0.0013 | 0.0013 | 0.0013 | 0.0013 | 0.0014 | 0.0015 | 87% |
| P–O | 1.479 | 2 | 0.0013 | 0.0013 | 0.0013 | 0.0013 | 0.0014 | 0.0015 | 84% |
| P–O | 1.481 | 2 | 0.0013 | 0.0013 | 0.0013 | 0.0013 | 0.0014 | 0.0015 | 84% |
| P–O | 1.509 | 2 | 0.0014 | 0.0014 | 0.0014 | 0.0014 | 0.0015 | 0.0017 | 80% |
| P–O | 1.509 | 2 | 0.0014 | 0.0014 | 0.0014 | 0.0014 | 0.0015 | 0.0017 | 80% |
| P–O | 1.561 | 2 | 0.0016 | 0.0016 | 0.0017 | 0.0017 | 0.0019 | 0.0021 | 81% |
| P–O | 1.563 | 2 | 0.0017 | 0.0017 | 0.0017 | 0.0017 | 0.0019 | 0.0021 | 81% |
| P–O | 1.596 | 2 | 0.0018 | 0.0018 | 0.0018 | 0.0019 | 0.0021 | 0.0025 | 71% |
| P–O | 1.603 | 2 | 0.0018 | 0.0018 | 0.0019 | 0.0020 | 0.0022 | 0.0025 | 71% |
| P–O | 1.604 | 2 | 0.0018 | 0.0018 | 0.0019 | 0.0020 | 0.0022 | 0.0025 | 72% |
| P–O | 1.610 | 2 | 0.0019 | 0.0019 | 0.0019 | 0.0020 | 0.0022 | 0.0025 | 72% |
| Sb–O | 1.930 | 2 | 0.0017 | 0.0018 | 0.0019 | 0.0021 | 0.0025 | 0.0030 | 72% |
| Sb–O | 1.932 | 2 | 0.0018 | 0.0018 | 0.0019 | 0.0021 | 0.0025 | 0.0030 | 71% |
| Sb–O | 1.978 | 2 | 0.0020 | 0.0020 | 0.0022 | 0.0025 | 0.0031 | 0.0038 | 66% |
| Sb–O | 1.979 | 2 | 0.0020 | 0.0020 | 0.0022 | 0.0025 | 0.0031 | 0.0038 | 66% |
| Sb–O | 1.993 | 2 | 0.0020 | 0.0021 | 0.0023 | 0.0026 | 0.0033 | 0.0040 | 65% |
| Sb–O | 1.999 | 2 | 0.0020 | 0.0021 | 0.0023 | 0.0027 | 0.0034 | 0.0042 | 63% |

Where a shell is narrow, a measurement sees its thermal σ² and the static variance of its lengths added together. By kind, and split at any gap of over 0.2 Å, these are:

| Pair | Contacts in the primitive cell | Mean length (Å) | Static variance (Å²) | Thermal σ² at 20 K (Å²) | At 300 K | Range of lengths (Å) | Range of σ² at 300 K |
| --- | --- | --- | --- | --- | --- | --- | --- |
| Mg–O | 24 | 2.114 | 0.0202 | 0.0046 | 0.0080 | 1.924 to 2.376 | 0.0037 to 0.0147 |
| P–O | 24 | 1.539 | 0.0028 | 0.0016 | 0.0016 | 1.479 to 1.610 | 0.0013 to 0.0020 |
| Sb–O | 12 | 1.968 | 0.0008 | 0.0019 | 0.0024 | 1.930 to 1.999 | 0.0021 to 0.0027 |

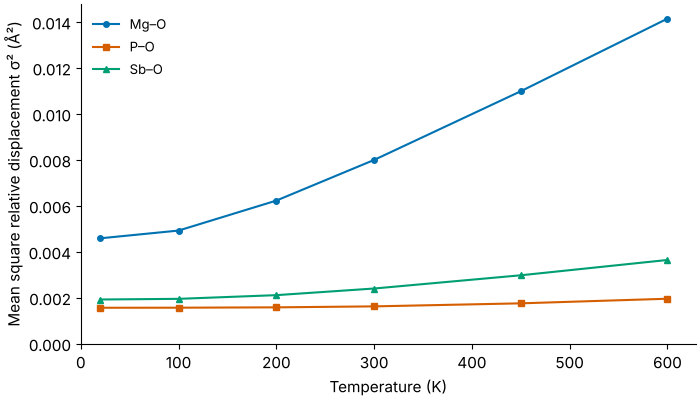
The mean σ² of each kind of near contact in F1. A stiff bond has a small value that rises slowly.

### Pair distribution

Every pair within 13.5 Å adds a Gaussian of variance σ² at its distance. With ρᵢⱼ(r) the pairs of two elements per Å and per atom, each counted from both of its atoms, ρ the atoms per Å³ and w an element's weight, G(r) = Σ wᵢ·wⱼ·ρᵢⱼ(r)/(⟨w⟩²·r) − 4πr·ρ. Here ρ = 1/11.008. For X-rays w is taken as the atomic number, and for neutrons it is the natural element's scattering length in pymatgen's table. At 300 K, in 1/Å²:

| r (Å) | X-rays | neutrons |
| --- | --- | --- |
| 1.20 | −1.37 | −1.37 |
| 1.30 | −1.48 | −1.48 |
| 1.40 | −1.31 | −1.27 |
| 1.50 | 2.39 | 2.92 |
| 1.60 | 1.05 | 1.41 |
| 1.70 | −1.75 | −1.73 |
| 1.80 | −1.94 | −1.94 |
| 1.90 | 2.04 | 0.11 |
| 2.00 | 4.47 | 1.43 |
| 2.10 | −1.03 | −0.86 |
| 2.20 | −1.90 | −1.61 |
| 2.30 | −2.21 | −2.00 |
| 2.40 | −1.91 | −1.00 |
| 2.50 | −0.48 | 2.72 |
| 2.60 | −1.55 | 0.39 |
| 2.70 | −1.87 | −0.18 |
| 2.80 | −1.70 | 0.38 |
| 2.90 | −1.86 | 0.11 |
| 3.00 | −1.85 | −0.30 |
| 3.10 | −0.03 | −0.20 |
| 3.20 | 7.90 | 2.01 |
| 3.30 | 6.87 | 2.46 |
| 3.40 | 1.64 | 0.63 |
| 3.50 | −0.76 | −0.70 |
| 3.60 | −2.33 | −1.96 |
| 3.70 | −3.19 | −2.88 |
| 3.80 | −3.05 | −2.41 |
| 3.90 | −2.20 | −0.86 |
| 4.00 | −1.20 | −0.03 |
| 4.10 | 1.81 | 1.05 |
| 4.20 | 3.52 | 2.19 |
| 4.30 | 0.81 | 0.91 |
| 4.40 | −1.25 | −0.24 |
| 4.50 | −1.31 | −0.04 |
| 4.60 | 0.32 | 1.31 |
| 4.70 | 2.87 | 2.08 |
| 4.80 | −0.01 | 0.56 |
| 4.90 | −1.91 | −0.43 |
| 5.00 | −1.46 | −0.26 |
| 5.10 | −0.44 | −0.05 |
| 5.20 | 0.95 | 0.26 |
| 5.30 | 0.08 | 0.20 |
| 5.40 | −0.56 | 0.32 |
| 5.50 | 1.24 | 0.60 |
| 5.60 | 3.09 | 0.35 |
| 5.70 | 1.53 | −0.89 |
| 5.80 | −1.16 | −2.03 |
| 5.90 | −1.76 | −1.65 |
| 6.00 | −1.18 | −0.90 |
| 6.10 | 0.37 | −0.38 |
| 6.20 | 0.22 | 0.14 |
| 6.30 | 0.28 | 0.55 |
| 6.40 | 0.86 | 1.01 |
| 6.50 | 1.24 | 1.36 |
| 6.60 | −0.08 | 0.67 |
| 6.70 | −1.75 | −0.79 |
| 6.80 | −3.36 | −1.74 |
| 6.90 | −3.55 | −1.27 |
| 7.00 | −2.17 | −0.08 |
| 7.10 | −1.09 | 0.23 |
| 7.20 | 0.12 | 0.69 |
| 7.30 | 1.52 | 1.03 |
| 7.40 | 1.15 | 0.17 |
| 7.50 | −0.75 | −1.04 |
| 7.60 | −0.70 | −1.56 |
| 7.70 | −0.74 | −1.37 |
| 7.80 | 0.71 | −0.47 |
| 7.90 | 1.87 | 0.54 |
| 8.00 | 2.27 | 1.41 |

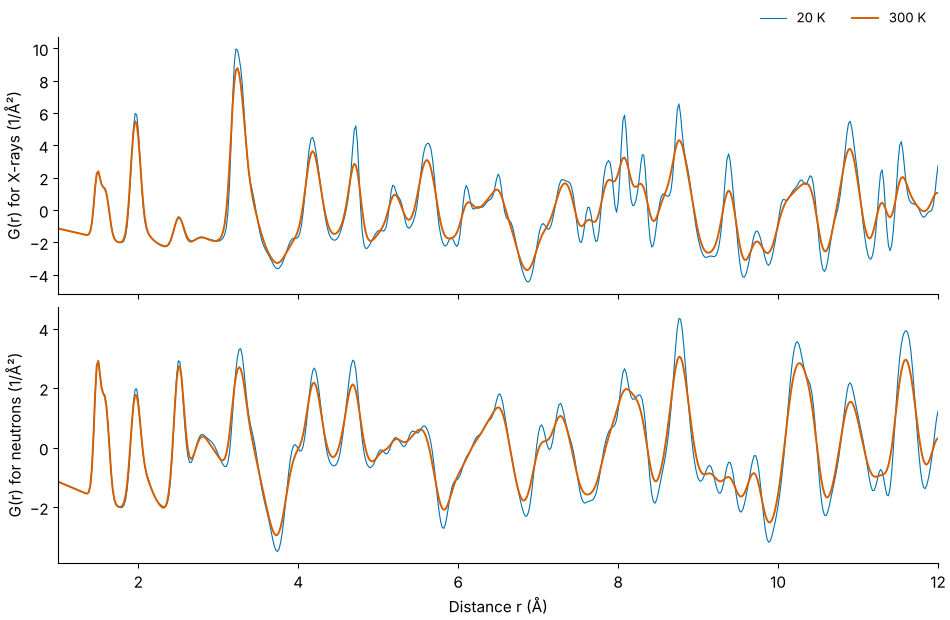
The reduced pair distribution function of F1 at 20 and 300 K, weighted for X-rays and for neutrons. The peaks' widths come from harmonic vibration alone, with no instrument's blur.

### Kinetic energies and isotopes

An atom's kinetic energy K is half of its share of every mode's energy, and its mean force constant is its mass times its mean square angular frequency. K exceeds the classical 3kT/2 by an amount that, when hot, goes as the force constant over the mass, so among one element's sites the stiffest draws the heavy isotopes most. Modes too soft to count elsewhere are given their classical energy here. For a nominal isotope one unit heavier than the element's mean mass m, whether or not it has one, ln β = (K/kT − 3/2)/(m + 1), to first order in the mass. For the first site below at 300 K that is (62.404/25.852 − 1.5)/(16.00 + 1) = 53.76×10⁻³. Between two phases at equilibrium the difference of their 1000 ln β is the vibrational part of the fractionation, per thousand. In the heaviest elements the nucleus's size matters more.

| Element | Atoms | Nearest neighbour (Å) | K at 20 K (meV) | K at 300 K | K at 600 K | Force constant (N/m) | 1000 ln β at 300 K | At 600 K |
| --- | --- | --- | --- | --- | --- | --- | --- | --- |
| O | 2 | 1.509 | 50.583 | 62.404 | 91.617 | 387 | 53.76 | 16.00 |
| O | 2 | 1.509 | 50.562 | 62.408 | 91.620 | 387 | 53.77 | 16.00 |
| O | 2 | 1.610 | 49.969 | 60.652 | 89.978 | 332 | 49.77 | 14.13 |
| O | 2 | 1.479 | 50.597 | 63.683 | 92.838 | 429 | 56.67 | 17.39 |
| O | 2 | 1.481 | 51.270 | 63.695 | 92.718 | 424 | 56.70 | 17.25 |
| O | 2 | 1.596 | 49.438 | 60.724 | 90.144 | 339 | 49.94 | 14.32 |
| O | 2 | 1.603 | 49.665 | 60.576 | 89.984 | 333 | 49.60 | 14.14 |
| O | 2 | 1.604 | 49.794 | 60.758 | 90.092 | 336 | 50.02 | 14.26 |
| O | 2 | 1.479 | 51.998 | 64.311 | 93.123 | 436 | 58.10 | 17.71 |
| O | 2 | 1.479 | 51.736 | 64.342 | 93.216 | 439 | 58.17 | 17.82 |
| O | 2 | 1.563 | 52.387 | 63.113 | 91.730 | 385 | 55.38 | 16.13 |
| O | 2 | 1.561 | 52.724 | 63.359 | 91.888 | 389 | 55.93 | 16.31 |
| Mg | 1 | 1.982 | 30.928 | 47.591 | 82.203 | 183 | 13.47 | 3.55 |
| Mg | 1 | 1.924 | 26.979 | 46.415 | 81.637 | 161 | 11.67 | 3.12 |
| Mg | 2 | 1.961 | 27.466 | 46.184 | 81.468 | 154 | 11.32 | 2.99 |
| P | 2 | 1.479 | 61.582 | 71.367 | 97.425 | 1073 | 39.43 | 12.02 |
| P | 2 | 1.479 | 61.477 | 71.275 | 97.367 | 1070 | 39.31 | 11.98 |
| P | 2 | 1.479 | 60.927 | 71.079 | 97.375 | 1076 | 39.08 | 11.99 |
| Sb | 2 | 1.930 | 22.812 | 44.756 | 80.749 | 633 | 1.88 | 0.50 |

## Limits

As a test, six supercells were drawn from the harmonic phonons' own distribution of displacements, with zero-point motion. This is the rms force that the harmonic constants miss in them, as a share of the whole, at the first of 100, 300 and 600 K where it passes 40%. The test's supercell is smaller than the phonons', and has harmonic constants of its own. A large share need not shift an element's mean frequency much.

| T (K) | All atoms of F1 | O | Mg | P | Sb |
| --- | --- | --- | --- | --- | --- |
| 600 | 24% | 24% | 40% | 21% | 26% |

The motion is harmonic, so the peaks are symmetric. These values have no error bar of their own. With the force constants interpolated between the supercell's own wave vectors, F1 has imaginary modes down to 0.36i THz, which are left out of any sum that meets them. At q = (−1/17, −1/17, 1/17) in the conventional cell's reciprocal axes, interpolation gives 0.36i THz, and a supercell that holds that wave vector gives 0.52 THz. So that mode is an artefact of the interpolation. False softness tends to overstate the atoms' thermal motion, and makes other values that hang on the lowest modes less sure. For Mg in F1 40% of the rms force isn't harmonic at 600 K, so that element's motion is rough from there. No separate long-range electric term is added to the phonons, so the splitting of longitudinal from transverse optical modes is missing at Γ and rough near it.
